# Growing a film: the amorphous limit and substrates: Ba2AuF7, polymorph S1

The nominal charges in Ba2AuF7 are Ba +2, Au +3 and F -1.

Five copies of S1, of 100 atoms each, were melted in the learned potential at 2500 K, which is superheated and no melting point, and held there for 8 ps. Each liquid was relaxed as it stood, and also cooled from 1875 to 500 K at 43 K/ps and then relaxed.

To melt it, the crystal was expanded and heated in steps. The slowest element's mean square displacement in each step, as the median of the five, and then in each held liquid over its second half:
```
1200 K  0.59 Å²
1600 K  0.98 Å²
2000 K  2.61 Å²
2500 K  6.28 Å²
in the liquids: 8.5 6.2 8.7 6.7 6.8 Å²
```

Energies in meV/atom at 0 K. Strongest Bragg peak (S1 has 0.99; above 0.5 not counted as a glass). Share of the nominal anions bonded to another one.
```
melt  quench   E - E(S1)  V/V(S1)  Bragg peak  paired anions
   1  at once      +75.7     1.09        0.12           0.00
   2  at once      +89.3     1.13        0.11           0.00
   3  at once      +78.5     1.10        0.11           0.00
   4  at once      +80.3     1.08        0.12           0.00
   5  at once      +96.9     1.14        0.12           0.00
   1  cooled       +72.6     1.14        0.15           0.00
   2  cooled       +71.2     1.10        0.14           0.00
   3  cooled       +76.6     1.17        0.12           0.00
   4  cooled       +69.6     1.11        0.14           0.00
   5  cooled       +66.8     1.14        0.10           0.00
at once: 5 glasses, lowest +75.7, mean +84.1, standard deviation 8.8
cooled: 5 glasses, lowest +66.8, mean +71.4, standard deviation 3.6
```

The samples are small and were cooled in picoseconds, so a real amorphous film would lie lower, and the limit is an upper bound. The standard deviation is between melts, and leaves out the error of the potential. Only lattices were compared, with nothing calculated of the interface or of reactions at it. Matches in large cells often arise by chance.

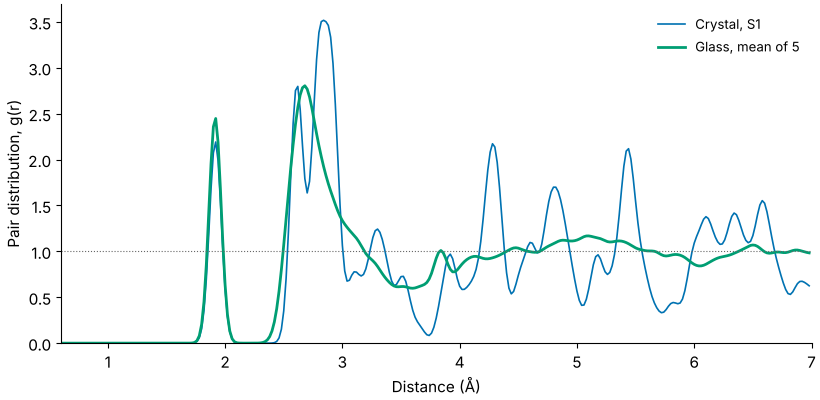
The pair distribution of all atoms in S1 and in the cooled glasses, broadened by 0.05 Å.

Each close polymorph's matches follow. Planes are indexed in the conventional cell on the first line, and a positive strain stretches the film.

```
S1: C2/m, a b c 18.418 5.420 6.593, angles 90.0 100.0 90.0, from DFT
substrate  face        film plane  cells, film:substrate  area (Å²)  film's strains (%)
MgO        (0 0 1)     (1 1 0)                       1:7       61.3  +1.10 -2.77
AlN        (0 0 0 1)   (0 0 1)                      2:12      100.0  +1.03 -0.89
LaAlO3     (0 0 0 1)   (0 0 1)                       2:4       99.2  +0.65 -1.27
SiC        (0 0 0 1)   (0 0 1)                      2:12       98.2  +0.14 -1.77
substrates that match: 4 of 29
```

```
S2: P2/m, a b c 6.596 5.429 9.208, angles 90.0 100.6 90.0, from DFT
substrate  face        film plane  cells, film:substrate  area (Å²)  film's strains (%)
SiC        (0 0 0 1)   (1 0 0)                       1:6       49.1  +0.15 -1.93
AlN        (0 0 0 1)   (1 0 0)                       1:6       50.0  +1.04 -1.05
LaAlO3     (0 0 0 1)   (1 0 0)                       1:2       49.6  +0.66 -1.43
MgO        (0 0 1)     (0 1 1)                       1:8       70.1  +2.12 -1.38
Ge         (1 1 1)     (1 0 0)                       2:7       96.9  -0.51 -2.58
GaAs       (1 1 1)     (1 0 0)                       2:7       96.7  -0.60 -2.66
substrates that match: 6 of 29
```

```
S5: C2/c, a b c 20.204 4.414 7.695, angles 90.0 108.0 90.0, from DFT
substrate  face        film plane  cells, film:substrate  area (Å²)  film's strains (%)
Cu         (1 1 1)     (1 0 0)                       1:6       32.9  -1.19 -1.83
BaF2       (1 1 1)     (1 0 0)                       1:2       32.9  -1.22 -1.86
LiNbO3     (0 0 0 1)   (1 0 0)                       2:3       68.0  +0.37 -0.28
MgO        (1 1 1)     (1 0 0)                       2:9       68.3  +0.61 -0.04
Au         (1 1 1)     (1 0 0)                       2:9       65.6  -1.40 -2.04
substrates that match: 5 of 29
```

```
S6: P2_1/c, a b c 9.628 4.410 7.697, angles 90.0 94.3 90.0, from DFT
substrate  face        film plane  cells, film:substrate  area (Å²)  film's strains (%)
Cu         (1 1 1)     (1 0 0)                       1:6       32.9  -1.10 -1.87
BaF2       (1 1 1)     (1 0 0)                       1:2       32.9  -1.13 -1.89
LiNbO3     (0 0 0 1)   (1 0 0)                       2:3       68.0  +0.46 -0.32
MgO        (1 1 1)     (1 0 0)                       2:9       68.3  +0.70 -0.08
Au         (1 1 1)     (1 0 0)                       2:9       65.6  -1.31 -2.07
KCl        (0 0 1)     (2 0 -1)                      1:4       77.6  +0.51 -0.09
substrates that match: 7 of 29, the first 6 shown
```

```
S4: P1, a b c 5.438 6.560 27.560, angles 96.6 93.8 90.0, from DFT
substrate  face        film plane  cells, film:substrate  area (Å²)  film's strains (%)
ZnO        (0 0 0 1)   (0 0 1)                       1:4       36.2  +2.90 -1.50
substrates that match: 1 of 29
```

```
S7: P-1, a b c 8.691 8.754 10.465, angles 101.1 100.3 118.1, from DFT
substrate  face        film plane  cells, film:substrate  area (Å²)  film's strains (%)
LiNbO3     (0 0 0 1)   (0 0 1)                       1:3       68.0  +2.60 -1.25
Cu         (1 1 1)     (0 0 1)                      1:12       65.9  +1.00 -2.79
BaF2       (1 1 1)     (0 0 1)                       1:4       65.8  +0.98 -2.81
MgO        (1 1 1)     (0 0 1)                       1:9       68.3  +2.85 -1.01
Au         (1 1 1)     (0 0 1)                       1:9       65.6  +0.79 -2.99
substrates that match: 5 of 29
```

```
S3: P1, a b c 5.365 6.612 27.881, angles 83.3 85.0 90.0, from DFT
substrates that match: 0 of 29
```

```
S8: P-1, a b c 7.699 12.077 12.202, angles 65.6 75.7 73.7, from DFT
substrate  face        film plane  cells, film:substrate  area (Å²)  film's strains (%)
GaP        (0 0 1)     (0 0 1)                       1:6       88.8  +1.71 -2.20
Si         (0 0 1)     (0 0 1)                       1:6       88.6  +1.62 -2.28
CaF2       (0 0 1)     (0 0 1)                       1:6       87.9  +1.22 -2.67
Au         (1 1 1)     (0 1 1)                      1:14      102.1  +2.01 -1.16
Cu         (1 1 1)     (0 1 1)                      1:18       98.8  +0.38 -2.74
BaF2       (1 1 1)     (0 1 1)                       1:6       98.8  +0.36 -2.77
substrates that match: 6 of 29
```

```
S19: P-1, a b c 4.398 9.689 11.752, angles 86.0 80.2 88.8, from DFT
substrate  face        film plane  cells, film:substrate  area (Å²)  film's strains (%)
Cu         (1 1 1)     (0 1 0)                       1:9       49.4  -0.44 -2.55
BaF2       (1 1 1)     (0 1 0)                       1:3       49.4  -0.47 -2.57
substrates that match: 2 of 29
```

Those substrates' conventional cells, in Å, as relaxed in r²SCAN+rVV10:
```
MgO      Fm-3m     4.187 4.187 4.187
AlN      P6_3mc    3.101 3.101 4.969
LaAlO3   R-3c      5.351 5.351 13.075
SiC      P6_3mc    3.074 3.074 10.063
Ge       Fd-3m     5.654 5.654 5.654
GaAs     F-43m     5.649 5.649 5.649
Cu       Fm-3m     3.561 3.561 3.561
BaF2     Fm-3m     6.166 6.166 6.166
LiNbO3   R3c       5.115 5.115 13.844
Au       Fm-3m     4.103 4.103 4.103
KCl      Fm-3m     6.230 6.230 6.230
ZnO      P6_3mc    3.231 3.231 5.201
GaP      F-43m     5.439 5.439 5.439
Si       Fd-3m     5.434 5.434 5.434
CaF2     Fm-3m     5.413 5.413 5.413
```
